# Inelastic neutron scattering: Ba4Ti3Si3, polymorph S1

Ba4Ti3Si3 is treated as an alloy, with no charges.

The phonons here are calculated in the learned interatomic potential that was used for the structure search.

A neutron that creates a phonon loses that phonon's energy, so the scattering at each momentum transfer Q maps the spectrum. For one mode of angular frequency ω and eigenvector e, the strength is |Σ b·exp(−Q·U·Q/2)·(Q·e)/√m|²·(n + 1)·ħ/(2ω). Σ runs over the primitive cell's N atoms, b is the natural element's coherent scattering length in pymatgen's table, U the atom's mean square displacement, m its mass and n the mode's occupation. The dynamical matrix is taken at Q with the atoms' positions in its phases, so e already holds the phase factor through which the atoms interfere. S(Q, E) is the sum of the strengths in an energy bin, averaged over the directions of Q, and divided by N and by the bin's width. Modes under 0.1 THz are left out.

## Polymorph S1

The phonons are the learned potential's, from a supercell of 1320 atoms. In each of 40 shells of Q, 0.25 1/Å thick, 100 vectors were drawn at random. The table gives S(Q, E) in thousandths of fm² per meV and atom, averaged over ranges of Q in 1/Å. Empty rows are skipped. Below the optical modes the scattering comes from few of the vectors, and is the least sure. Warming fills the low modes, but its thermal factor also weakens every one-phonon line, so the warm spectrum can lie under the cold one at high energies.

| Energy (meV) | 20 K, Q 0 to 2 | 20 K, Q 2 to 4 | 20 K, Q 4 to 6 | 20 K, Q 6 to 8 | 20 K, Q 8 to 10 | 300 K, Q 2 to 10 |
| --- | --- | --- | --- | --- | --- | --- |
| 0.0 to 1.1 | 4.0 | 16.6 | 42.1 | 86.8 | 165.0 | 201.6 |
| 1.1 to 2.2 | 3.1 | 22.5 | 59.6 | 99.1 | 183.3 | 244.0 |
| 2.2 to 3.2 | 2.8 | 17.9 | 49.2 | 73.6 | 161.8 | 210.5 |
| 3.2 to 4.3 | 2.7 | 19.2 | 54.4 | 98.8 | 125.8 | 160.1 |
| 4.3 to 5.4 | 3.3 | 20.9 | 59.6 | 121.3 | 149.4 | 142.3 |
| 5.4 to 6.5 | 2.6 | 17.7 | 45.9 | 93.6 | 115.9 | 117.1 |
| 6.5 to 7.5 | 5.4 | 28.7 | 81.3 | 140.5 | 216.4 | 220.6 |
| 7.5 to 8.6 | 6.8 | 37.8 | 98.5 | 204.6 | 287.4 | 257.9 |
| 8.6 to 9.7 | 5.1 | 35.5 | 90.2 | 164.9 | 251.0 | 213.9 |
| 9.7 to 10.8 | 2.7 | 21.8 | 57.7 | 105.6 | 172.1 | 134.6 |
| 10.8 to 11.8 | 0.0 | 0.3 | 0.6 | 2.4 | 2.3 | 1.9 |
| 11.8 to 12.9 | 0.6 | 2.7 | 6.3 | 17.2 | 26.5 | 17.1 |
| 12.9 to 14.0 | 2.0 | 10.5 | 29.2 | 63.8 | 84.8 | 65.1 |
| 14.0 to 15.1 | 5.9 | 23.5 | 60.3 | 121.4 | 173.7 | 123.6 |
| 15.1 to 16.2 | 3.6 | 14.3 | 36.8 | 62.4 | 117.1 | 71.3 |
| 16.2 to 17.2 | 1.4 | 3.9 | 12.0 | 19.7 | 30.6 | 21.9 |
| 17.2 to 18.3 | 1.3 | 4.0 | 12.3 | 26.6 | 43.3 | 26.4 |
| 18.3 to 19.4 | 2.7 | 6.9 | 18.6 | 35.1 | 61.0 | 35.0 |
| 19.4 to 20.5 | 0.8 | 3.3 | 11.5 | 17.7 | 24.7 | 16.7 |
| 20.5 to 21.5 | 0.5 | 1.7 | 6.9 | 12.6 | 16.9 | 10.7 |
| 21.5 to 22.6 | 3.8 | 17.3 | 47.7 | 81.1 | 126.8 | 73.2 |
| 22.6 to 23.7 | 1.0 | 6.2 | 18.4 | 32.1 | 47.0 | 26.8 |
| 30.2 to 31.2 | 0.5 | 4.5 | 9.7 | 19.3 | 30.6 | 11.9 |
| 31.2 to 32.3 | 0.3 | 3.3 | 8.1 | 10.9 | 19.2 | 8.2 |
| 32.3 to 33.4 | 0.2 | 2.0 | 5.3 | 9.3 | 15.6 | 6.2 |
| 33.4 to 34.5 | 0.2 | 2.6 | 6.7 | 10.2 | 16.7 | 7.2 |
| 34.5 to 35.5 | 0.2 | 2.9 | 7.1 | 13.0 | 22.3 | 8.8 |
| 35.5 to 36.6 | 0.5 | 5.1 | 10.8 | 21.4 | 32.3 | 13.7 |
| 36.6 to 37.7 | 0.7 | 7.6 | 18.4 | 30.0 | 43.4 | 18.1 |
| 37.7 to 38.8 | 0.5 | 7.5 | 19.2 | 34.5 | 51.7 | 21.2 |
| 38.8 to 39.8 | 1.3 | 16.4 | 41.0 | 71.2 | 105.6 | 46.4 |
| 39.8 to 40.9 | 1.3 | 14.8 | 37.7 | 65.6 | 90.0 | 41.1 |
| 40.9 to 42.0 | 0.5 | 8.0 | 18.4 | 31.7 | 44.3 | 20.5 |

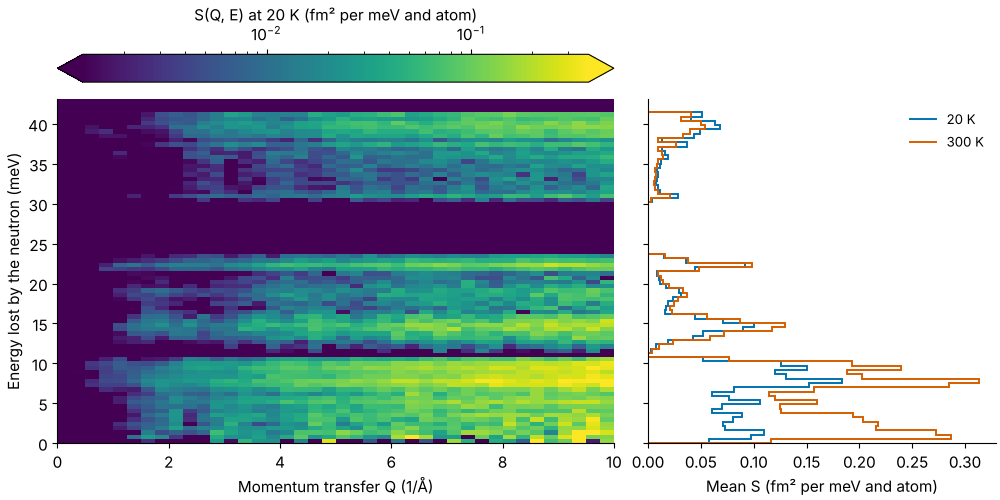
The coherent one-phonon scattering by a powder of S1 at 20 K (left, on a logarithmic scale), and its mean over Q from 2 to 10 1/Å at two temperatures (right). The speckle comes from sampling 100 vectors in each shell of Q.

These are the peaks of the mean spectrum at 20 K. A peak is a bin, 0.54 meV wide, that stands over three combined standard errors above the dip between it and any higher one. The search starts after the first bin that lies wholly above 0.1 THz, and at most the ten highest are listed.

| Energy (meV) | THz | S (fm² per meV and atom) | Standard error of S over ten batches of directions |
| --- | --- | --- | --- |
| 5.1 | 1.24 | 0.1057 | ±0.0047 |
| 7.8 | 1.89 | 0.1834 | ±0.0031 |
| 9.4 | 2.28 | 0.1502 | ±0.0029 |
| 14.8 | 3.58 | 0.0998 | ±0.0056 |
| 18.6 | 4.49 | 0.0313 | ±0.0022 |
| 22.3 | 5.40 | 0.0922 | ±0.0019 |
| 31.0 | 7.49 | 0.0281 | ±0.0015 |
| 37.4 | 9.05 | 0.0366 | ±0.0016 |
| 39.6 | 9.57 | 0.0677 | ±0.0021 |
| 41.2 | 9.96 | 0.0512 | ±0.0017 |

## Limits

The bars cover the sampling alone. Incoherent scattering, absorption, scattering by several phonons and the modes' widths are left out, as is which Q and E an instrument can reach. With the force constants interpolated between the supercell's own wave vectors, S1 has imaginary modes down to 0.34i THz, which are left out of any sum that meets them. At q = (0, 1/3, 0) in the conventional cell's reciprocal axes, interpolation gives 0.34i THz, and a supercell that holds that wave vector gives 0.34i THz. So the structure may distort when cold, and values that hang on the lowest modes are unsure.
